# Inelastic neutron scattering: GdTc4Pt12, polymorph F2

GdTc4Pt12 is treated as an alloy, with no charges.

The phonons here are calculated in the learned interatomic potential that was used for the structure search.

A neutron that creates a phonon loses that phonon's energy, so the scattering at each momentum transfer Q maps the spectrum. For one mode of angular frequency ω and eigenvector e, the strength is |Σ b·exp(−Q·U·Q/2)·(Q·e)/√m|²·(n + 1)·ħ/(2ω). Σ runs over the primitive cell's N atoms, b is the natural element's coherent scattering length in pymatgen's table, U the atom's mean square displacement, m its mass and n the mode's occupation. The dynamical matrix is taken at Q with the atoms' positions in its phases, so e already holds the phase factor through which the atoms interfere. S(Q, E) is the sum of the strengths in an energy bin, averaged over the directions of Q, and divided by N and by the bin's width. Modes under 0.1 THz are left out.

Polymorph F2 is an ensemble of orderings. This covers ordering F2-1 (Pm, 34 atoms) and ordering F2-31 (Pm, 34 atoms), which stand for 51% and 48% of its weight at 300 K, each for itself and for any uncalculated orderings that are assigned to it.

## Ordering F2-1

The phonons are the learned potential's, from a supercell of 2686 atoms. In each of 40 shells of Q, 0.25 1/Å thick, 100 vectors were drawn at random. The table gives S(Q, E) in thousandths of fm² per meV and atom, averaged over ranges of Q in 1/Å. Empty rows are skipped. Below the optical modes the scattering comes from few of the vectors, and is the least sure. Warming fills the low modes, but its thermal factor also weakens every one-phonon line, so the warm spectrum can lie under the cold one at high energies.

| Energy (meV) | 20 K, Q 0 to 2 | 20 K, Q 2 to 4 | 20 K, Q 4 to 6 | 20 K, Q 6 to 8 | 20 K, Q 8 to 10 | 300 K, Q 2 to 10 |
| --- | --- | --- | --- | --- | --- | --- |
| 0.0 to 0.8 | 0.0 | 0.0 | 0.0 | 0.5 | 1.0 | 3.9 |
| 0.8 to 1.6 | 0.0 | 0.3 | 0.6 | 2.4 | 16.7 | 44.7 |
| 1.6 to 2.4 | 0.1 | 0.3 | 25.0 | 0.9 | 3.1 | 61.9 |
| 2.4 to 3.2 | 0.1 | 6.0 | 5.9 | 3.8 | 31.4 | 77.5 |
| 3.2 to 4.0 | 0.1 | 9.5 | 22.0 | 56.8 | 13.4 | 152.6 |
| 4.0 to 4.8 | 0.1 | 5.1 | 29.8 | 35.1 | 50.1 | 153.6 |
| 4.8 to 5.6 | 0.1 | 8.4 | 28.1 | 37.1 | 93.6 | 183.0 |
| 5.6 to 6.4 | 0.2 | 10.3 | 24.8 | 38.6 | 49.9 | 124.8 |
| 6.4 to 7.2 | 0.4 | 14.0 | 38.6 | 58.9 | 127.2 | 215.0 |
| 7.2 to 8.0 | 0.4 | 17.8 | 60.1 | 83.1 | 138.7 | 247.1 |
| 8.0 to 8.8 | 0.6 | 27.6 | 78.9 | 109.0 | 158.1 | 286.9 |
| 8.8 to 9.6 | 0.7 | 35.7 | 84.3 | 188.3 | 234.3 | 383.4 |
| 9.6 to 10.3 | 0.8 | 43.2 | 101.4 | 173.3 | 265.2 | 384.7 |
| 10.3 to 11.1 | 1.3 | 42.1 | 124.8 | 211.0 | 347.8 | 449.6 |
| 11.1 to 11.9 | 1.4 | 44.1 | 132.4 | 225.6 | 384.2 | 460.1 |
| 11.9 to 12.7 | 2.1 | 49.8 | 134.0 | 263.1 | 432.6 | 488.6 |
| 12.7 to 13.5 | 2.4 | 47.1 | 124.8 | 249.7 | 384.8 | 428.6 |
| 13.5 to 14.3 | 2.8 | 44.1 | 116.1 | 235.4 | 353.1 | 380.9 |
| 14.3 to 15.1 | 3.1 | 35.5 | 95.1 | 196.8 | 302.5 | 307.4 |
| 15.1 to 15.9 | 3.5 | 33.0 | 87.3 | 187.2 | 286.2 | 279.2 |
| 15.9 to 16.7 | 3.5 | 28.9 | 77.2 | 152.0 | 243.9 | 228.1 |
| 16.7 to 17.5 | 4.3 | 28.0 | 76.4 | 148.7 | 226.8 | 211.4 |
| 17.5 to 18.3 | 4.1 | 26.4 | 69.7 | 136.6 | 211.7 | 190.2 |
| 18.3 to 19.1 | 4.2 | 23.3 | 61.4 | 113.2 | 182.6 | 158.3 |
| 19.1 to 19.9 | 4.5 | 26.0 | 66.0 | 132.2 | 202.5 | 172.9 |
| 19.9 to 20.7 | 4.1 | 20.2 | 51.5 | 98.2 | 164.3 | 132.2 |
| 20.7 to 21.5 | 5.8 | 24.1 | 61.6 | 118.9 | 195.4 | 154.1 |
| 21.5 to 22.3 | 5.6 | 20.4 | 54.6 | 101.6 | 169.8 | 130.2 |
| 22.3 to 23.1 | 5.5 | 20.3 | 51.6 | 99.5 | 169.4 | 125.5 |
| 23.1 to 23.9 | 3.5 | 13.1 | 34.9 | 65.2 | 105.4 | 79.1 |
| 23.9 to 24.7 | 3.2 | 11.5 | 31.3 | 59.3 | 102.6 | 73.2 |
| 24.7 to 25.5 | 4.0 | 12.1 | 33.8 | 63.8 | 112.7 | 77.9 |
| 25.5 to 26.3 | 2.8 | 8.7 | 21.4 | 47.8 | 83.3 | 55.5 |
| 26.3 to 27.1 | 1.7 | 6.3 | 16.6 | 34.6 | 58.8 | 39.4 |
| 27.1 to 27.9 | 2.4 | 7.6 | 21.6 | 41.0 | 71.1 | 47.2 |
| 27.9 to 28.7 | 1.9 | 6.5 | 16.7 | 33.2 | 56.7 | 37.3 |
| 28.7 to 29.5 | 0.1 | 0.6 | 1.7 | 3.1 | 4.9 | 3.4 |
| 29.5 to 30.3 | 0.7 | 1.7 | 5.7 | 10.5 | 17.3 | 11.2 |
| 30.3 to 31.0 | 0.4 | 1.4 | 4.2 | 7.4 | 12.7 | 8.1 |

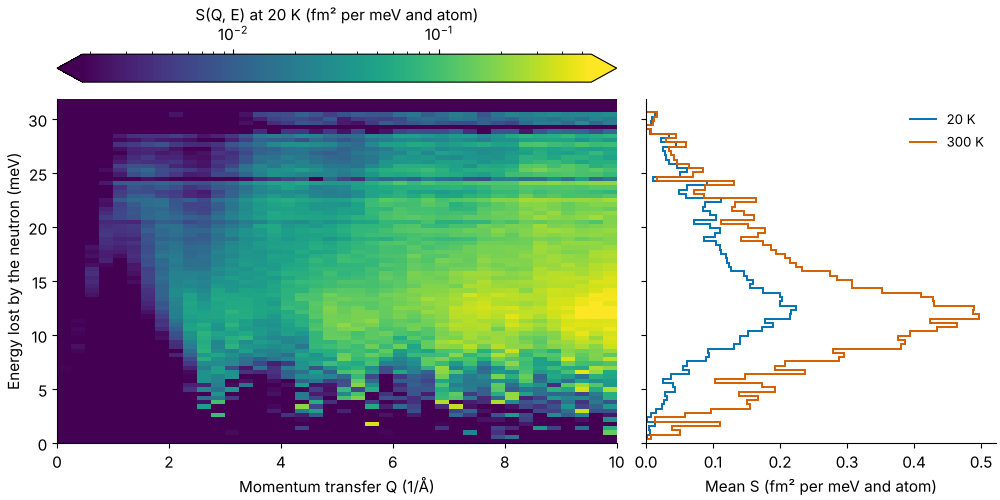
The coherent one-phonon scattering by a powder of ordering F2-1 at 20 K (left, on a logarithmic scale), and its mean over Q from 2 to 10 1/Å at two temperatures (right). The speckle comes from sampling 100 vectors in each shell of Q.

These are the peaks of the mean spectrum at 20 K. A peak is a bin, 0.40 meV wide, that stands over three combined standard errors above the dip between it and any higher one. The search starts after the first bin that lies wholly above 0.1 THz, and at most the ten highest are listed.

| Energy (meV) | THz | S (fm² per meV and atom) | Standard error of S over ten batches of directions |
| --- | --- | --- | --- |
| 12.5 | 3.03 | 0.2231 | ±0.0041 |
| 19.7 | 4.76 | 0.1105 | ±0.0010 |
| 20.9 | 5.05 | 0.1042 | ±0.0013 |
| 22.5 | 5.44 | 0.1113 | ±0.0020 |
| 24.1 | 5.82 | 0.0912 | ±0.0021 |
| 25.3 | 6.11 | 0.0611 | ±0.0016 |
| 27.7 | 6.69 | 0.0450 | ±0.0013 |
| 28.5 | 6.88 | 0.0341 | ±0.0011 |
| 30.5 | 7.36 | 0.0128 | ±0.0006 |

## Ordering F2-31

The phonons are the learned potential's, from a supercell of 2686 atoms. In each of 40 shells of Q, 0.25 1/Å thick, 100 vectors were drawn at random. The table gives S(Q, E) in thousandths of fm² per meV and atom, averaged over ranges of Q in 1/Å. Empty rows are skipped. Below the optical modes the scattering comes from few of the vectors, and is the least sure. Warming fills the low modes, but its thermal factor also weakens every one-phonon line, so the warm spectrum can lie under the cold one at high energies.

| Energy (meV) | 20 K, Q 0 to 2 | 20 K, Q 2 to 4 | 20 K, Q 4 to 6 | 20 K, Q 6 to 8 | 20 K, Q 8 to 10 | 300 K, Q 2 to 10 |
| --- | --- | --- | --- | --- | --- | --- |
| 0.0 to 0.8 | 0.0 | 0.0 | 0.0 | 1.0 | 2.3 | 8.5 |
| 0.8 to 1.6 | 0.0 | 0.4 | 1.1 | 1.2 | 15.5 | 39.1 |
| 1.6 to 2.4 | 0.0 | 0.4 | 23.2 | 1.2 | 2.4 | 56.2 |
| 2.4 to 3.2 | 0.1 | 6.7 | 14.4 | 4.3 | 32.6 | 96.0 |
| 3.2 to 3.9 | 0.1 | 9.1 | 11.4 | 56.1 | 24.7 | 147.9 |
| 3.9 to 4.7 | 0.1 | 5.4 | 32.6 | 43.6 | 38.5 | 154.4 |
| 4.7 to 5.5 | 0.1 | 8.4 | 27.8 | 33.2 | 91.4 | 176.1 |
| 5.5 to 6.3 | 0.2 | 10.7 | 23.3 | 37.1 | 76.4 | 146.9 |
| 6.3 to 7.1 | 0.4 | 14.4 | 43.6 | 64.0 | 103.7 | 206.6 |
| 7.1 to 7.9 | 0.4 | 18.5 | 55.9 | 83.7 | 145.2 | 250.9 |
| 7.9 to 8.7 | 0.5 | 23.2 | 66.5 | 106.7 | 152.0 | 268.3 |
| 8.7 to 9.5 | 0.6 | 34.8 | 82.7 | 157.7 | 196.9 | 336.9 |
| 9.5 to 10.2 | 0.8 | 41.0 | 99.5 | 178.3 | 261.7 | 386.0 |
| 10.2 to 11.0 | 1.1 | 45.4 | 129.4 | 224.6 | 351.7 | 470.1 |
| 11.0 to 11.8 | 1.4 | 46.3 | 136.4 | 242.8 | 394.1 | 483.7 |
| 11.8 to 12.6 | 1.9 | 49.6 | 135.1 | 248.1 | 416.2 | 475.4 |
| 12.6 to 13.4 | 2.4 | 47.0 | 126.4 | 254.7 | 413.0 | 449.1 |
| 13.4 to 14.2 | 2.6 | 43.8 | 115.8 | 233.9 | 367.8 | 389.4 |
| 14.2 to 15.0 | 3.3 | 40.6 | 106.8 | 215.3 | 316.0 | 334.0 |
| 15.0 to 15.8 | 3.4 | 33.6 | 89.4 | 186.5 | 297.5 | 286.9 |
| 15.8 to 16.6 | 3.8 | 29.6 | 83.1 | 167.3 | 254.0 | 244.3 |
| 16.6 to 17.3 | 4.2 | 30.5 | 80.1 | 160.1 | 241.7 | 226.9 |
| 17.3 to 18.1 | 4.0 | 24.5 | 65.4 | 126.7 | 201.0 | 179.1 |
| 18.1 to 18.9 | 4.6 | 25.2 | 66.8 | 127.5 | 210.6 | 179.3 |
| 18.9 to 19.7 | 4.3 | 21.7 | 55.3 | 106.1 | 165.3 | 141.9 |
| 19.7 to 20.5 | 5.7 | 26.6 | 68.5 | 134.0 | 207.8 | 173.4 |
| 20.5 to 21.3 | 4.1 | 18.0 | 45.4 | 84.7 | 149.6 | 114.7 |
| 21.3 to 22.1 | 6.2 | 22.1 | 59.2 | 111.2 | 189.9 | 144.0 |
| 22.1 to 22.9 | 5.9 | 22.6 | 59.6 | 113.3 | 185.5 | 140.8 |
| 22.9 to 23.7 | 3.1 | 10.8 | 27.7 | 51.3 | 84.1 | 63.0 |
| 23.7 to 24.4 | 2.9 | 11.8 | 29.7 | 60.5 | 97.1 | 71.2 |
| 24.4 to 25.2 | 4.0 | 12.8 | 33.5 | 65.5 | 110.7 | 78.0 |
| 25.2 to 26.0 | 2.4 | 7.9 | 20.9 | 41.9 | 74.3 | 50.0 |
| 26.0 to 26.8 | 1.8 | 6.6 | 18.3 | 34.9 | 62.8 | 41.6 |
| 26.8 to 27.6 | 1.8 | 6.7 | 19.2 | 39.0 | 69.4 | 45.0 |
| 27.6 to 28.4 | 2.3 | 7.3 | 19.3 | 39.9 | 65.9 | 43.7 |
| 28.4 to 29.2 | 0.3 | 0.8 | 2.1 | 3.8 | 9.2 | 5.1 |
| 29.2 to 30.0 | 1.6 | 4.4 | 13.0 | 24.9 | 42.4 | 27.1 |
| 30.0 to 30.7 | 0.6 | 2.2 | 6.8 | 10.7 | 19.3 | 12.4 |

These are the peaks of the mean spectrum at 20 K. A peak is a bin, 0.39 meV wide, that stands over three combined standard errors above the dip between it and any higher one. The search starts after the first bin that lies wholly above 0.1 THz, and at most the ten highest are listed.

| Energy (meV) | THz | S (fm² per meV and atom) | Standard error of S over ten batches of directions |
| --- | --- | --- | --- |
| 12.8 | 3.10 | 0.2188 | ±0.0039 |
| 18.3 | 4.43 | 0.1181 | ±0.0022 |
| 19.9 | 4.81 | 0.1227 | ±0.0019 |
| 21.9 | 5.29 | 0.1025 | ±0.0017 |
| 22.7 | 5.48 | 0.1080 | ±0.0018 |
| 24.2 | 5.86 | 0.0545 | ±0.0012 |
| 25.0 | 6.05 | 0.0736 | ±0.0013 |
| 27.0 | 6.53 | 0.0443 | ±0.0013 |
| 28.2 | 6.82 | 0.0377 | ±0.0008 |
| 29.8 | 7.20 | 0.0215 | ±0.0010 |

## Limits

The bars cover the sampling alone. Incoherent scattering, absorption, scattering by several phonons and the modes' widths are left out, as is which Q and E an instrument can reach. Neutrons are strongly absorbed by natural Gd, and that absorption is left out. The potential has no spins, and magnetic scattering is left out. The scattering length of Gd is complex and depends on energy, and one real number is used for it.
